# The statistical mechanics of Ca3Cr2Ga2O3F18

The nominal charges in Ca3Cr2Ga2O3F18 are Ca +2, Cr +6, Ga +3, O -2 and F -1. This works out the orderings within each of its polymorphs, which polymorph is lowest at each temperature, and whether it would split into other compounds. These energies come from a learned interatomic potential, not from DFT, and are for static structures at zero pressure. Heights are in meV per atom above the lowest state that the search found. A structure is given by its space group, its conventional cell in Å and degrees, and one atom of each site, with its Wyckoff position and fractional coordinates. Wave vectors and meshes refer to the primitive cell that was calculated, which isn't always the one printed. An atom's neighbours are those within 1.2 times the distance of its nearest, with each distance scaled by the two atoms' covalent radii, and any within the sum of those radii.

## Exchanges

The energy in eV to exchange two atoms and relax, from the cheapest to the dearest exchange tried:
In S1, in a cell of 56 atoms: O with F, 0.69 to 4.94; Ca with Cr, 0.95 to 5.88; Ca with Ga, 1.89 to 3.02; Cr with Ga, 0.09 to 2.98.
In S8, in a cell of 56 atoms: O with F, 0.73 to 4.85; Ca with Cr, 0.92 to 5.40; Ca with Ga, 1.10 to 2.72; Cr with Ga, -0.09 to 2.99.
In S15, in a cell of 56 atoms: O with F, 1.06 to 4.95; Ca with Cr, 1.13 to 4.46; Ca with Ga, 1.39 to 2.97; Cr with Ga, 0.00 to 3.23.

## Framework F1

Framework F1 was taken from state S1. In its cell of 56 atoms, Cr and Ga share sites, which gives 70 arrangements. With the shared sites taken as alike it has space group P1, and 2 symmetry operations map the cell on itself. Symmetry leaves 38 distinct ones, and all were relaxed.

At 300 K, kT = 0.02585 eV. For F1, the 10 largest terms g exp(−ΔE/kT), with ΔE in eV for the cell of 56 atoms above its lowest ordering, and g the number of arrangements that an ordering stands for:
1 × exp(−0.0000/0.02585) = 1
2 × exp(−0.0937/0.02585) = 0.05324
2 × exp(−0.0954/0.02585) = 0.04999
2 × exp(−0.1042/0.02585) = 0.0355
2 × exp(−0.1057/0.02585) = 0.03356
2 × exp(−0.1920/0.02585) = 0.001192
1 × exp(−0.1803/0.02585) = 0.0009369
2 × exp(−0.2077/0.02585) = 0.0006483
1 × exp(−0.2070/0.02585) = 0.0003327
2 × exp(−2.9579/0.02585) = 4.084e-50
The other 28 orderings add -2.22e-16.
Z = 1.175, so F = −kT ln Z = -0.0042 eV for the cell, or -0.07 meV/atom. The mean ΔE is 0.0150 eV, so S = ln Z + ⟨ΔE⟩/kT = 0.162 + 0.579 = 0.741 k for the cell, against ln 70 = 4.249 k for a random arrangement.

At 900 K, kT = 0.07756 eV. For F1, the 10 largest terms g exp(−ΔE/kT), with ΔE in eV for the cell of 56 atoms above its lowest ordering, and g the number of arrangements that an ordering stands for:
1 × exp(−0.0000/0.07756) = 1
2 × exp(−0.0937/0.07756) = 0.5972
2 × exp(−0.0954/0.07756) = 0.5848
2 × exp(−0.1042/0.07756) = 0.5217
2 × exp(−0.1057/0.07756) = 0.512
2 × exp(−0.1920/0.07756) = 0.1683
2 × exp(−0.2077/0.07756) = 0.1374
1 × exp(−0.1803/0.07756) = 0.09785
1 × exp(−0.2070/0.07756) = 0.06929
2 × exp(−2.9579/0.07756) = 5.467e-17
The other 28 orderings add 0.
Z = 3.689, so F = −kT ln Z = -0.1012 eV for the cell, or -1.81 meV/atom. The mean ΔE is 0.0849 eV, so S = ln Z + ⟨ΔE⟩/kT = 1.305 + 1.094 = 2.400 k for the cell, against ln 70 = 4.249 k for a random arrangement.

For F1 against temperature: the mean energy and the free energy of the arrangements (meV/atom above the lowest state, without vibrations), their entropy and heat capacity (k per atom), the lowest ordering's share, and the Warren–Cowley parameters of nearest shared sites (Cr-Ga), which are negative where unlike neighbours are commoner than by chance. Where the atoms' sizes differ much, that shell can miss the longer bonds, and since the parameters are normalised by the overall composition they can then pass their usual bounds. An ordering's symmetry copies count as arrangements here. A random arrangement's entropy is 0.076 k per atom.
100 K: E 0.0, F 0.0, S 0.000, C 0.000, lowest 100%, α 1.00
200 K: E 0.0, F 0.0, S 0.003, C 0.014, lowest 97%, α 0.97
300 K: E +0.3, F -0.1, S 0.013, C 0.035, lowest 85%, α 0.85
450 K: E +0.7, F -0.4, S 0.028, C 0.034, lowest 60%, α 0.59
600 K: E +1.1, F -0.8, S 0.036, C 0.023, lowest 43%, α 0.41
750 K: E +1.3, F -1.3, S 0.040, C 0.016, lowest 33%, α 0.29
900 K: E +1.5, F -1.8, S 0.043, C 0.011, lowest 27%, α 0.22
1050 K: E +1.6, F -2.4, S 0.044, C 0.008, lowest 23%, α 0.17
1200 K: E +1.7, F -3.0, S 0.045, C 0.006, lowest 20%, α 0.13
1500 K: E +1.9, F -4.1, S 0.046, C 0.004, lowest 17%, α 0.08
1800 K: E +1.9, F -5.3, S 0.047, C 0.003, lowest 15%, α 0.05

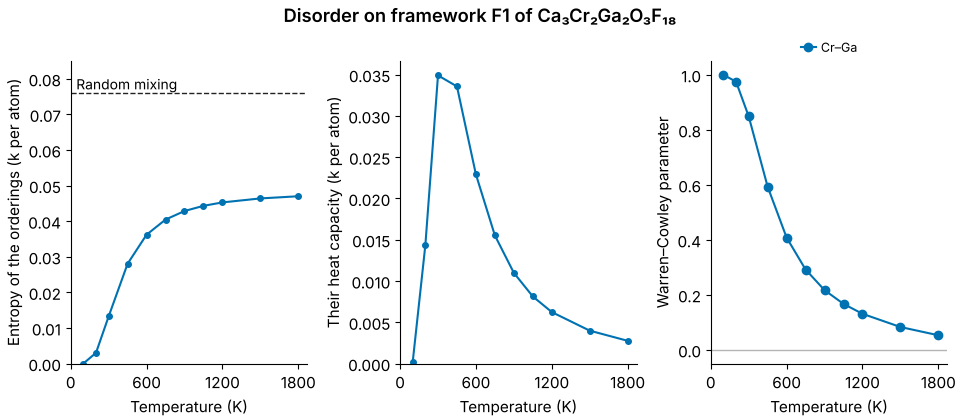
The orderings of framework F1 in equilibrium, without vibrations. Their entropy is 0.013 k per atom at 300 K and 0.043 at 900 K, against 0.076 for random mixing. A negative Warren–Cowley parameter means that unlike neighbours are commoner than by chance.

The lowest ordering of F1:
P1; a 7.234, b 9.097, c 12.639, α 70.6, β 80.4, γ 85.2
Ca 0.958 0.761 0.739
Ca 0.284 0.031 0.787
Ca 0.361 0.390 0.517
Ca 0.457 0.762 0.239
Ca 0.784 0.031 0.287
Ca 0.861 0.390 0.016
Cr 0.403 0.744 0.514
Cr 0.967 0.410 0.701
Cr 0.902 0.744 0.014
Cr 0.466 0.410 0.202
Ga 0.663 0.013 0.579
Ga 0.573 0.069 0.994
Ga 0.162 0.014 0.079
Ga 0.073 0.069 0.494
O 0.384 0.595 0.840
O 0.451 0.476 0.825
O 0.822 0.284 0.735
O 0.891 0.596 0.337
O 0.949 0.473 0.325
O 0.322 0.283 0.235
F 0.119 0.089 0.932
F 0.090 0.820 0.879
F 0.191 0.294 0.705
F 0.511 0.840 0.602
F 0.203 0.670 0.634
F 0.035 0.462 0.553
F 0.804 0.654 0.920
F 0.122 0.990 0.650
F 0.826 0.587 0.681
F 0.764 0.935 0.956
F 0.695 0.919 0.728
F 0.473 0.145 0.620
F 0.893 0.897 0.545
F 0.528 0.550 0.563
F 0.500 0.115 0.855
F 0.849 0.164 0.550
F 0.716 0.236 0.959
F 0.011 0.445 0.830
F 0.620 0.088 0.432
F 0.591 0.819 0.379
F 0.691 0.294 0.205
F 0.010 0.841 0.102
F 0.703 0.670 0.134
F 0.535 0.462 0.053
F 0.304 0.654 0.420
F 0.621 0.990 0.149
F 0.325 0.586 0.182
F 0.265 0.935 0.456
F 0.194 0.920 0.228
F 0.973 0.146 0.119
F 0.393 0.897 0.045
F 0.027 0.551 0.063
F 0.001 0.115 0.355
F 0.348 0.164 0.050
F 0.217 0.235 0.459
F 0.512 0.445 0.330
Ca has 6 to 8 F at 2.18–2.74 Å (uncounted ones from 2.75); Cr has 5 or 6 O/F at 1.53–1.96 Å, not counting any longer bonds; Ga has 6 F at 1.80–1.99 Å; O–O contacts of 1.21 Å.
Volume 13.81 Å³/atom. Energy 0.0 meV/atom.

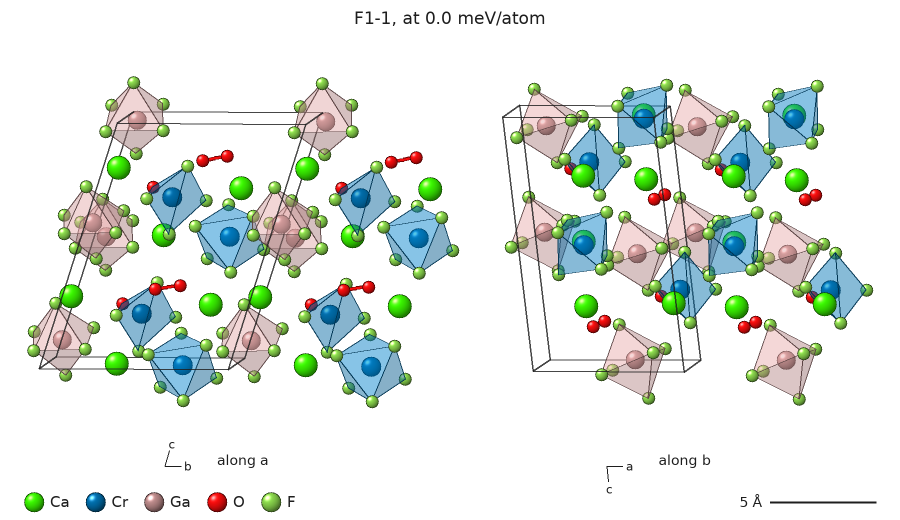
F1-1, at 0.0 meV/atom, seen along a (left) and along b (right), with its conventional cell outlined. Polyhedra are drawn round Cr and Ga, and the bonds of Ca are left out.

The special quasirandom structure of F1, relaxed:
P1; a 7.248, b 9.066, c 12.661, α 70.6, β 80.4, γ 85.2
Ca 0.958 0.759 0.741
Ca 0.283 0.032 0.788
Ca 0.359 0.390 0.515
Ca 0.457 0.761 0.240
Ca 0.783 0.031 0.287
Ca 0.861 0.390 0.017
Cr 0.966 0.410 0.701
Cr 0.902 0.744 0.015
Cr 0.072 0.062 0.497
Cr 0.467 0.410 0.201
Ga 0.403 0.743 0.515
Ga 0.661 0.014 0.579
Ga 0.572 0.069 0.994
Ga 0.162 0.014 0.080
O 0.383 0.598 0.840
O 0.452 0.478 0.826
O 0.823 0.282 0.735
O 0.887 0.595 0.339
O 0.953 0.475 0.326
O 0.323 0.283 0.234
F 0.120 0.090 0.933
F 0.090 0.820 0.880
F 0.192 0.295 0.705
F 0.512 0.840 0.599
F 0.201 0.674 0.632
F 0.034 0.460 0.553
F 0.803 0.654 0.920
F 0.123 0.988 0.653
F 0.825 0.586 0.681
F 0.764 0.935 0.957
F 0.695 0.918 0.727
F 0.473 0.145 0.620
F 0.892 0.895 0.544
F 0.524 0.551 0.563
F 0.501 0.115 0.855
F 0.849 0.165 0.549
F 0.717 0.236 0.959
F 0.011 0.447 0.829
F 0.622 0.091 0.432
F 0.590 0.819 0.380
F 0.691 0.294 0.205
F 0.009 0.841 0.103
F 0.703 0.670 0.135
F 0.535 0.462 0.052
F 0.304 0.655 0.419
F 0.621 0.990 0.150
F 0.325 0.587 0.181
F 0.271 0.933 0.454
F 0.194 0.920 0.228
F 0.973 0.146 0.120
F 0.392 0.897 0.045
F 0.027 0.550 0.063
F 0.003 0.115 0.354
F 0.349 0.165 0.050
F 0.221 0.232 0.458
F 0.511 0.446 0.329
Ca has 6 to 8 F at 2.18–2.73 Å; Cr has 5 or 6 O/F at 1.53–1.96 Å, not counting any longer bonds; Ga has 6 F at 1.80–1.98 Å; O–O contacts of 1.21 Å.
Volume 13.81 Å³/atom. Energy +1.7 meV/atom.

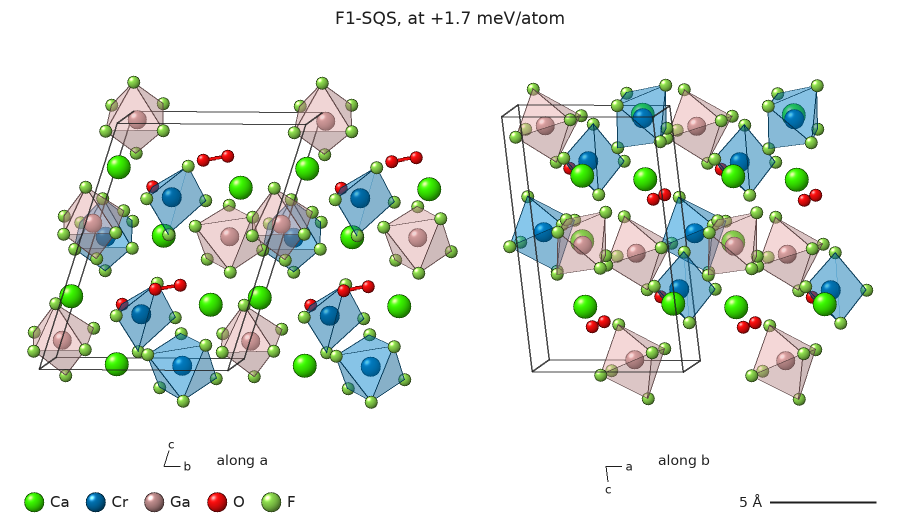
F1-SQS, at +1.7 meV/atom, seen along a (left) and along b (right), with its conventional cell outlined. Polyhedra are drawn round Cr and Ga, and the bonds of Ca are left out.

## Framework F2

Framework F2 was taken from state S8. In its cell of 56 atoms, Cr and Ga share sites, which gives 70 arrangements. With the shared sites taken as alike it has space group P1, and 1 symmetry operations map the cell on itself. Symmetry leaves 70 distinct ones, and all were relaxed.

At 300 K, kT = 0.02585 eV. For F2, the 10 largest terms g exp(−ΔE/kT), with ΔE in eV for the cell of 56 atoms above its lowest ordering, and g the number of arrangements that an ordering stands for:
1 × exp(−0.0000/0.02585) = 1
1 × exp(−0.0852/0.02585) = 0.03708
1 × exp(−0.0863/0.02585) = 0.03551
1 × exp(−0.0939/0.02585) = 0.02645
1 × exp(−0.0942/0.02585) = 0.02616
1 × exp(−0.0976/0.02585) = 0.02292
1 × exp(−0.0984/0.02585) = 0.02219
1 × exp(−0.0997/0.02585) = 0.02111
1 × exp(−0.1005/0.02585) = 0.02048
1 × exp(−0.1749/0.02585) = 0.001153
The other 60 orderings add 0.00302.
Z = 1.216, so F = −kT ln Z = -0.0051 eV for the cell, or -0.09 meV/atom. The mean ΔE is 0.0169 eV, so S = ln Z + ⟨ΔE⟩/kT = 0.196 + 0.653 = 0.849 k for the cell, against ln 70 = 4.249 k for a random arrangement.

At 900 K, kT = 0.07756 eV. For F2, the 10 largest terms g exp(−ΔE/kT), with ΔE in eV for the cell of 56 atoms above its lowest ordering, and g the number of arrangements that an ordering stands for:
1 × exp(−0.0000/0.07756) = 1
1 × exp(−0.0852/0.07756) = 0.3335
1 × exp(−0.0863/0.07756) = 0.3287
1 × exp(−0.0939/0.07756) = 0.2979
1 × exp(−0.0942/0.07756) = 0.2969
1 × exp(−0.0976/0.07756) = 0.2841
1 × exp(−0.0984/0.07756) = 0.281
1 × exp(−0.0997/0.07756) = 0.2764
1 × exp(−0.1005/0.07756) = 0.2736
1 × exp(−0.1749/0.07756) = 0.1049
The other 60 orderings add 0.4181.
Z = 3.895, so F = −kT ln Z = -0.1055 eV for the cell, or -1.88 meV/atom. The mean ΔE is 0.0826 eV, so S = ln Z + ⟨ΔE⟩/kT = 1.360 + 1.065 = 2.425 k for the cell, against ln 70 = 4.249 k for a random arrangement.

For F2 against temperature: the mean energy and the free energy of the arrangements (meV/atom above the lowest state, without vibrations), their entropy and heat capacity (k per atom), the lowest ordering's share, and the Warren–Cowley parameters of nearest shared sites (Cr-Ga), which are negative where unlike neighbours are commoner than by chance. Where the atoms' sizes differ much, that shell can miss the longer bonds, and since the parameters are normalised by the overall composition they can then pass their usual bounds. An ordering's symmetry copies count as arrangements here. A random arrangement's entropy is 0.076 k per atom.
100 K: E +0.5, F +0.5, S 0.000, C 0.000, lowest 100%, α 1.00
200 K: E +0.6, F +0.5, S 0.004, C 0.017, lowest 97%, α 0.97
300 K: E +0.8, F +0.4, S 0.015, C 0.036, lowest 82%, α 0.82
450 K: E +1.3, F +0.1, S 0.030, C 0.032, lowest 57%, α 0.56
600 K: E +1.6, F -0.3, S 0.037, C 0.021, lowest 41%, α 0.38
750 K: E +1.8, F -0.8, S 0.041, C 0.014, lowest 31%, α 0.27
900 K: E +2.0, F -1.4, S 0.043, C 0.010, lowest 26%, α 0.20
1050 K: E +2.1, F -1.9, S 0.045, C 0.007, lowest 22%, α 0.15
1200 K: E +2.2, F -2.5, S 0.046, C 0.006, lowest 19%, α 0.12
1500 K: E +2.3, F -3.7, S 0.047, C 0.004, lowest 16%, α 0.07
1800 K: E +2.4, F -4.9, S 0.047, C 0.003, lowest 14%, α 0.05

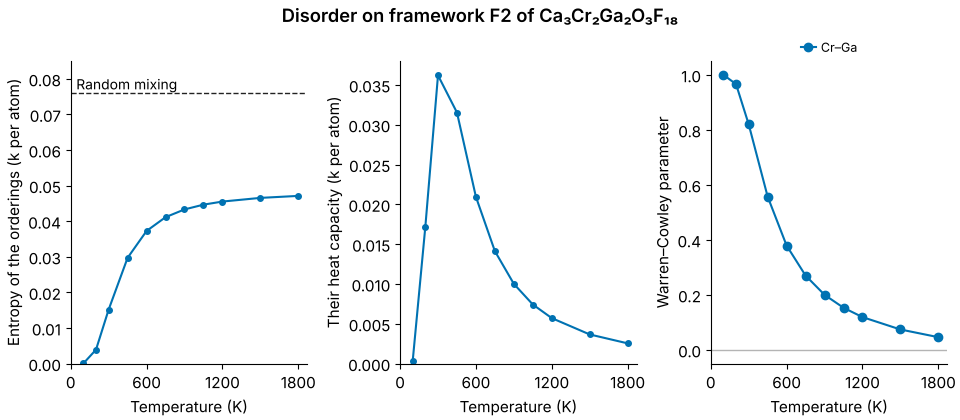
The orderings of framework F2 in equilibrium, without vibrations. Their entropy is 0.015 k per atom at 300 K and 0.043 at 900 K, against 0.076 for random mixing. A negative Warren–Cowley parameter means that unlike neighbours are commoner than by chance.

The lowest ordering of F2:
P1; a 7.311, b 9.066, c 12.570, α 70.9, β 80.7, γ 85.8
Ca 0.965 0.761 0.732
Ca 0.296 0.026 0.781
Ca 0.374 0.389 0.513
Ca 0.466 0.760 0.234
Ca 0.796 0.028 0.281
Ca 0.875 0.387 0.012
Cr 0.413 0.746 0.510
Cr 0.983 0.402 0.700
Cr 0.907 0.744 0.009
Cr 0.486 0.405 0.199
Ga 0.678 0.017 0.573
Ga 0.581 0.068 0.989
Ga 0.173 0.012 0.074
Ga 0.086 0.069 0.487
O 0.447 0.708 0.853
O 0.388 0.591 0.847
O 0.843 0.272 0.732
O 0.897 0.602 0.337
O 0.966 0.486 0.320
O 0.347 0.274 0.233
F 0.133 0.086 0.927
F 0.090 0.822 0.873
F 0.207 0.290 0.701
F 0.521 0.845 0.598
F 0.215 0.673 0.631
F 0.051 0.459 0.550
F 0.814 0.650 0.914
F 0.132 0.990 0.643
F 0.839 0.576 0.682
F 0.768 0.933 0.952
F 0.717 0.926 0.721
F 0.489 0.146 0.615
F 0.903 0.898 0.537
F 0.535 0.553 0.562
F 0.510 0.113 0.849
F 0.865 0.167 0.541
F 0.725 0.235 0.955
F 0.029 0.437 0.828
F 0.634 0.089 0.426
F 0.599 0.819 0.375
F 0.711 0.294 0.202
F 0.015 0.842 0.098
F 0.711 0.668 0.131
F 0.552 0.456 0.049
F 0.315 0.653 0.416
F 0.629 0.990 0.145
F 0.342 0.578 0.179
F 0.276 0.936 0.451
F 0.206 0.917 0.223
F 0.986 0.144 0.114
F 0.400 0.895 0.040
F 0.035 0.554 0.058
F 0.015 0.114 0.347
F 0.360 0.163 0.045
F 0.230 0.236 0.454
F 0.528 0.443 0.328
Ca has 6 or 7 F at 2.18–2.46 Å; Cr has 5 or 6 O/F at 1.53–1.96 Å, not counting any longer bonds; Ga has 6 F at 1.80–2.00 Å; O–O contacts of 1.20–1.21 Å.
Volume 13.87 Å³/atom. Energy +0.5 meV/atom.

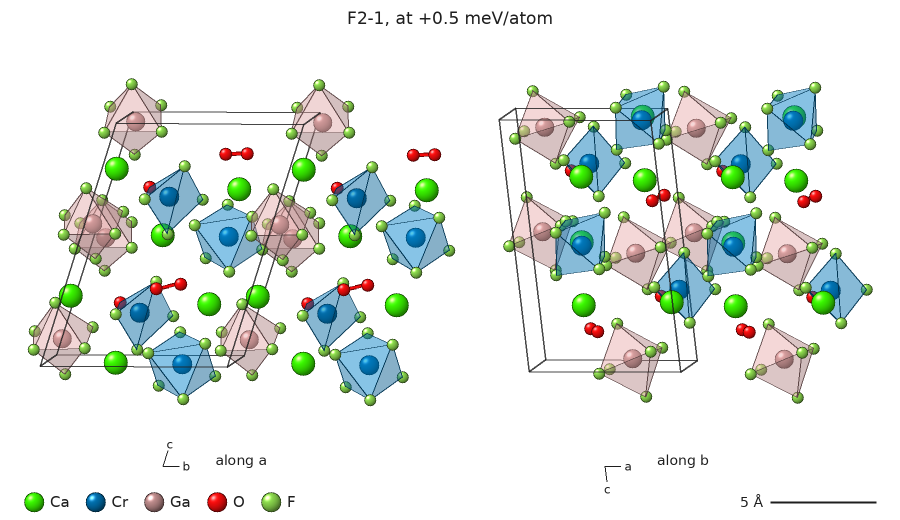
F2-1, at +0.5 meV/atom, seen along a (left) and along b (right), with its conventional cell outlined. Polyhedra are drawn round Cr and Ga, and the bonds of Ca are left out.

The special quasirandom structure of F2, relaxed:
P1; a 7.248, b 9.067, c 12.658, α 70.7, β 80.4, γ 85.2
Ca 0.967 0.765 0.736
Ca 0.294 0.034 0.783
Ca 0.372 0.393 0.513
Ca 0.468 0.763 0.237
Ca 0.793 0.036 0.284
Ca 0.870 0.394 0.011
Cr 0.413 0.748 0.511
Cr 0.582 0.066 0.992
Cr 0.977 0.414 0.697
Cr 0.477 0.414 0.197
Ga 0.673 0.018 0.576
Ga 0.914 0.746 0.011
Ga 0.172 0.017 0.075
Ga 0.083 0.073 0.490
O 0.400 0.597 0.834
O 0.460 0.474 0.823
O 0.832 0.286 0.730
O 0.892 0.599 0.336
O 0.961 0.480 0.322
O 0.333 0.286 0.231
F 0.133 0.094 0.928
F 0.101 0.823 0.876
F 0.201 0.297 0.701
F 0.520 0.845 0.599
F 0.213 0.674 0.631
F 0.046 0.466 0.548
F 0.815 0.658 0.915
F 0.132 0.994 0.646
F 0.836 0.590 0.677
F 0.782 0.937 0.950
F 0.705 0.924 0.724
F 0.484 0.150 0.616
F 0.903 0.901 0.541
F 0.537 0.554 0.560
F 0.514 0.118 0.850
F 0.860 0.169 0.546
F 0.732 0.236 0.954
F 0.022 0.449 0.825
F 0.630 0.094 0.429
F 0.601 0.823 0.376
F 0.702 0.299 0.201
F 0.023 0.843 0.095
F 0.712 0.678 0.128
F 0.545 0.464 0.049
F 0.314 0.658 0.416
F 0.634 0.992 0.149
F 0.336 0.590 0.177
F 0.274 0.939 0.453
F 0.205 0.922 0.223
F 0.984 0.149 0.116
F 0.403 0.898 0.040
F 0.035 0.555 0.059
F 0.012 0.119 0.351
F 0.360 0.168 0.045
F 0.228 0.239 0.455
F 0.522 0.451 0.325
Ca has 6 to 8 F at 2.18–2.73 Å; Cr has 5 or 6 O/F at 1.53–1.96 Å, not counting any longer bonds; Ga has 6 F at 1.80–1.99 Å; O–O contacts of 1.21 Å.
Volume 13.82 Å³/atom. Energy +1.7 meV/atom.

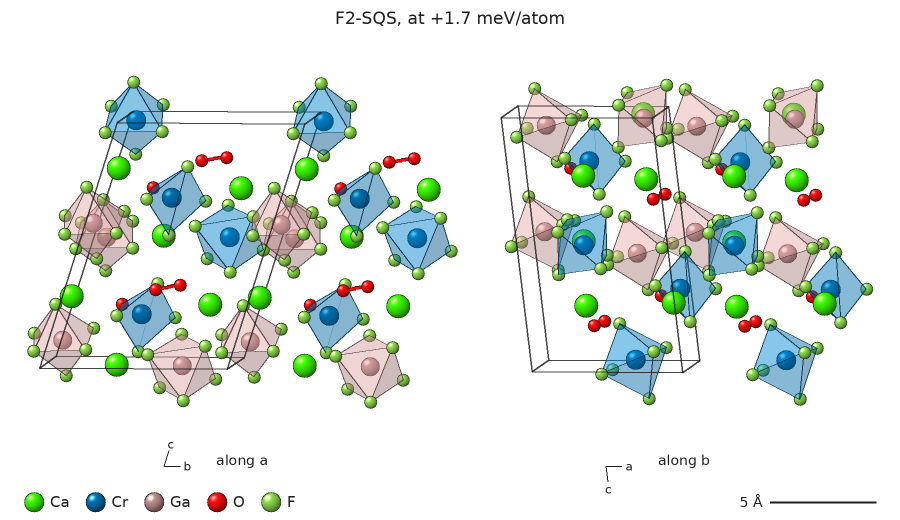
F2-SQS, at +1.7 meV/atom, seen along a (left) and along b (right), with its conventional cell outlined. Polyhedra are drawn round Cr and Ga, and the bonds of Ca are left out.

## Framework F3

Framework F3 was taken from state S15. In its cell of 56 atoms, Cr and Ga share sites, which gives 70 arrangements. With the shared sites taken as alike it has space group P1, and 2 symmetry operations map the cell on itself. Symmetry leaves 38 distinct ones, and all were relaxed.

At 300 K, kT = 0.02585 eV. For F3, the 10 largest terms g exp(−ΔE/kT), with ΔE in eV for the cell of 56 atoms above its lowest ordering, and g the number of arrangements that an ordering stands for:
2 × exp(−0.0067/0.02585) = 1.546
2 × exp(−0.0076/0.02585) = 1.493
1 × exp(−0.0000/0.02585) = 1
1 × exp(−0.0103/0.02585) = 0.6713
2 × exp(−0.6493/0.02585) = 2.471e-11
2 × exp(−0.6667/0.02585) = 1.263e-11
2 × exp(−0.6679/0.02585) = 1.204e-11
2 × exp(−0.6775/0.02585) = 8.313e-12
1 × exp(−1.3171/0.02585) = 7.471e-23
2 × exp(−2.5939/0.02585) = 5.31e-44
The other 28 orderings add 8.882e-16.
Z = 4.71, so F = −kT ln Z = -0.0401 eV for the cell, or -0.72 meV/atom. The mean ΔE is 0.0061 eV, so S = ln Z + ⟨ΔE⟩/kT = 1.550 + 0.234 = 1.784 k for the cell, against ln 70 = 4.249 k for a random arrangement.

At 900 K, kT = 0.07756 eV. For F3, the 10 largest terms g exp(−ΔE/kT), with ΔE in eV for the cell of 56 atoms above its lowest ordering, and g the number of arrangements that an ordering stands for:
2 × exp(−0.0067/0.07756) = 1.835
2 × exp(−0.0076/0.07756) = 1.814
1 × exp(−0.0000/0.07756) = 1
1 × exp(−0.0103/0.07756) = 0.8756
2 × exp(−0.6493/0.07756) = 0.0004624
2 × exp(−0.6667/0.07756) = 0.0003696
2 × exp(−0.6679/0.07756) = 0.0003638
2 × exp(−0.6775/0.07756) = 0.0003216
1 × exp(−1.3171/0.07756) = 4.212e-08
2 × exp(−2.5939/0.07756) = 5.966e-15
The other 28 orderings add 1.599e-14.
Z = 5.527, so F = −kT ln Z = -0.1326 eV for the cell, or -2.37 meV/atom. The mean ΔE is 0.0065 eV, so S = ln Z + ⟨ΔE⟩/kT = 1.710 + 0.084 = 1.794 k for the cell, against ln 70 = 4.249 k for a random arrangement.

For F3 against temperature: the mean energy and the free energy of the arrangements (meV/atom above the lowest state, without vibrations), their entropy and heat capacity (k per atom), the lowest ordering's share, and the Warren–Cowley parameters of nearest shared sites (Cr-Ga), which are negative where unlike neighbours are commoner than by chance. Where the atoms' sizes differ much, that shell can miss the longer bonds, and since the parameters are normalised by the overall composition they can then pass their usual bounds. An ordering's symmetry copies count as arrangements here. A random arrangement's entropy is 0.076 k per atom.
100 K: E +3.0, F +2.7, S 0.030, C 0.003, lowest 33%, α -0.06
200 K: E +3.0, F +2.5, S 0.032, C 0.001, lowest 24%, α -0.07
300 K: E +3.0, F +2.2, S 0.032, C 0.000, lowest 21%, α -0.07
450 K: E +3.0, F +1.8, S 0.032, C 0.000, lowest 20%, α -0.08
600 K: E +3.0, F +1.4, S 0.032, C 0.000, lowest 19%, α -0.08
750 K: E +3.0, F +1.0, S 0.032, C 0.000, lowest 18%, α -0.08
900 K: E +3.0, F +0.5, S 0.032, C 0.000, lowest 18%, α -0.08
1050 K: E +3.0, F +0.1, S 0.032, C 0.001, lowest 18%, α -0.08
1200 K: E +3.0, F -0.3, S 0.032, C 0.002, lowest 18%, α -0.08
1500 K: E +3.1, F -1.1, S 0.033, C 0.004, lowest 17%, α -0.08
1800 K: E +3.2, F -2.0, S 0.034, C 0.006, lowest 17%, α -0.09

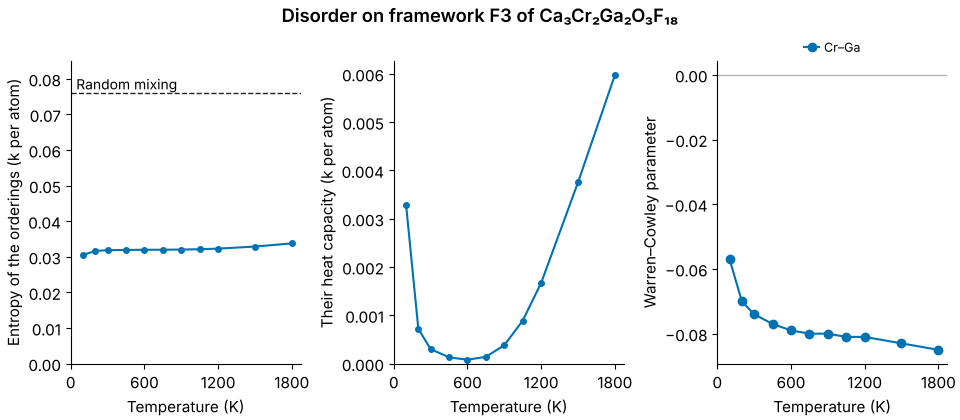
The orderings of framework F3 in equilibrium, without vibrations. Their entropy is 0.032 k per atom at 300 K and 0.032 at 900 K, against 0.076 for random mixing. A negative Warren–Cowley parameter means that unlike neighbours are commoner than by chance.

The lowest ordering of F3:
P1; a 7.580, b 9.083, c 11.568, α 110.4, β 93.1, γ 91.0
Ca 0.724 0.294 0.709
Ca 0.949 0.712 0.832
Ca 0.018 0.423 0.323
Ca 0.224 0.794 0.209
Ca 0.449 0.212 0.333
Ca 0.518 0.923 0.823
Cr 0.649 0.626 0.558
Cr 0.184 0.793 0.588
Cr 0.149 0.126 0.058
Cr 0.684 0.293 0.088
Ga 0.968 0.129 0.435
Ga 0.553 0.970 0.495
Ga 0.468 0.629 0.935
Ga 0.053 0.470 0.995
O 0.794 0.763 0.207
O 0.286 0.380 0.683
O 0.007 0.860 0.564
O 0.294 0.262 0.708
O 0.786 0.881 0.183
O 0.507 0.360 0.064
F 0.762 0.793 0.700
F 0.821 0.230 0.365
F 0.963 0.219 0.599
F 0.954 0.449 0.836
F 0.935 0.216 0.135
F 0.113 0.540 0.167
F 0.105 0.658 0.659
F 0.198 0.637 0.436
F 0.016 0.959 0.943
F 0.157 0.251 0.412
F 0.080 0.951 0.363
F 0.779 0.992 0.445
F 0.705 0.508 0.662
F 0.536 0.188 0.525
F 0.322 0.924 0.528
F 0.856 0.565 0.479
F 0.242 0.938 0.740
F 0.605 0.760 0.462
F 0.262 0.293 0.200
F 0.321 0.730 0.865
F 0.463 0.719 0.099
F 0.454 0.949 0.336
F 0.435 0.716 0.635
F 0.614 0.040 0.667
F 0.605 0.158 0.159
F 0.698 0.137 0.937
F 0.516 0.459 0.443
F 0.657 0.751 0.912
F 0.579 0.451 0.863
F 0.279 0.492 0.945
F 0.205 0.008 0.162
F 0.036 0.688 0.025
F 0.822 0.424 0.028
F 0.356 0.065 0.979
F 0.742 0.438 0.240
F 0.105 0.261 0.962
Ca has 6 or 8 F at 2.19–2.52 Å; Cr has 5 or 6 O/F at 1.54–1.95 Å, not counting any longer bonds; Ga has 5 or 6 F at 1.79–1.91 Å; O–O contacts of 1.21 Å.
Volume 13.30 Å³/atom. Energy +2.9 meV/atom.

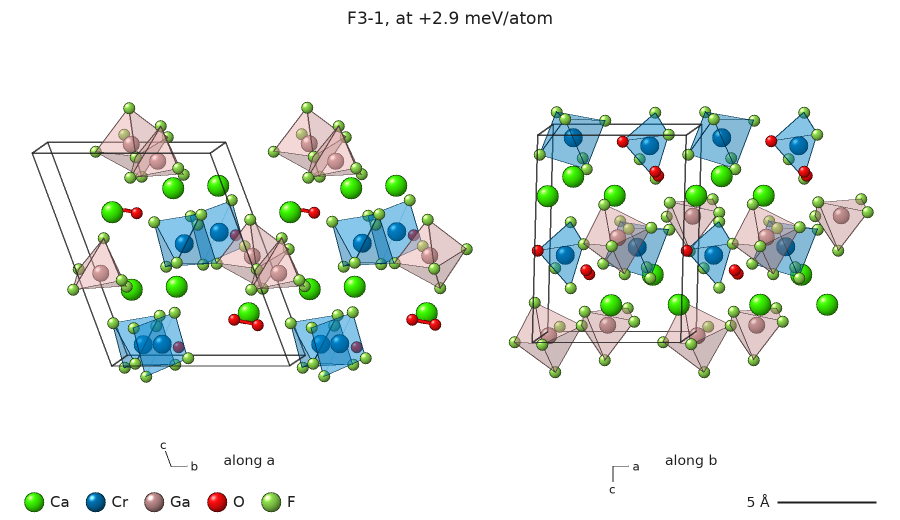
F3-1, at +2.9 meV/atom, seen along a (left) and along b (right), with its conventional cell outlined. Polyhedra are drawn round Cr and Ga, and the bonds of Ca are left out.

The special quasirandom structure of F3, relaxed:
P1; a 7.638, b 9.101, c 11.488, α 109.9, β 92.6, γ 92.4
Ca 0.721 0.299 0.706
Ca 0.941 0.715 0.832
Ca 0.007 0.438 0.330
Ca 0.229 0.793 0.206
Ca 0.454 0.217 0.329
Ca 0.520 0.921 0.820
Cr 0.965 0.125 0.424
Cr 0.552 0.973 0.493
Cr 0.182 0.799 0.591
Cr 0.164 0.129 0.057
Ga 0.642 0.628 0.557
Ga 0.466 0.625 0.934
Ga 0.045 0.470 0.994
Ga 0.724 0.254 0.090
O 0.792 0.754 0.211
O 0.283 0.383 0.675
O 0.008 0.868 0.568
O 0.283 0.264 0.699
O 0.791 0.871 0.185
O 0.489 0.353 0.054
F 0.754 0.795 0.699
F 0.814 0.254 0.383
F 0.954 0.231 0.590
F 0.946 0.452 0.835
F 0.950 0.204 0.144
F 0.108 0.540 0.167
F 0.100 0.661 0.660
F 0.194 0.647 0.437
F 0.029 0.959 0.945
F 0.153 0.251 0.396
F 0.089 0.946 0.362
F 0.779 0.991 0.441
F 0.700 0.516 0.664
F 0.534 0.190 0.523
F 0.321 0.935 0.534
F 0.846 0.584 0.478
F 0.243 0.938 0.743
F 0.594 0.761 0.461
F 0.279 0.298 0.192
F 0.329 0.737 0.870
F 0.464 0.706 0.099
F 0.458 0.948 0.331
F 0.432 0.720 0.634
F 0.620 0.043 0.667
F 0.606 0.129 0.158
F 0.711 0.122 0.931
F 0.505 0.463 0.451
F 0.660 0.747 0.913
F 0.571 0.446 0.863
F 0.266 0.495 0.937
F 0.226 0.011 0.159
F 0.032 0.688 0.026
F 0.820 0.412 0.027
F 0.367 0.087 0.973
F 0.735 0.420 0.235
F 0.099 0.262 0.964
Ca has 6 to 8 F at 2.20–2.51 Å; Cr has 5 or 6 O/F at 1.54–1.98 Å, not counting any longer bonds; Ga has 5 or 6 O/F at 1.79–2.13 Å; O–O contacts of 1.21 Å.
Volume 13.37 Å³/atom. Energy +60.7 meV/atom.

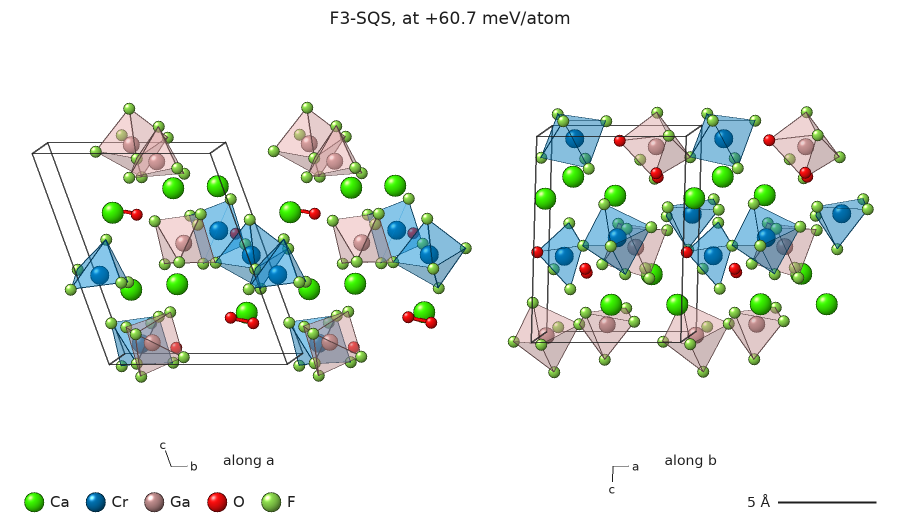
F3-SQS, at +60.7 meV/atom, seen along a (left) and along b (right), with its conventional cell outlined. Polyhedra are drawn round Cr and Ga, and the bonds of Ca are left out.

## Competing phases

215 phases of these elements were relaxed in the same potential. They are known or predicted structures, some with an element swapped. The lowest mixture of them with the composition Ca3Cr2Ga2O3F18, by shares of the atoms, with formation energies in eV per atom:
0.2857 of CrF3 (R-3c), -2.9177
0.1071 of CaF2 (Fm-3m), -4.2368
0.5000 of CaGaF5 (C2/c), -3.4839
0.1071 of O2 (Pnma), -0.0021
The mixture's formation energy is -3.0297 and that of the lowest state of Ca3Cr2Ga2O3F18 is -2.9636 eV per atom, so the crystal lies 66.1 meV/atom above the mixture at 0 K, without zero-point energy. At 0 K in this potential, Ca3Cr2Ga2O3F18 is unstable against decomposition into CrF3, CaF2, CaGaF5 and O2. A competing phase that the list lacks would raise that height.

Other phases, with the space group that each started in, its formation energy in eV per atom and its height in meV per atom above that mixture's plane, which isn't unique, as the mixture has fewer phases than elements:
CaCrF6 (R-3) -3.136, 0
Ca2CrF8 (C2/m) -3.436, 0
CaGaF5 (P21/c) -3.483, 0
O2 (C2/m) -0.001, +2
Ca2GaF7 (Pnma) -3.708, +2
CrGaF6 (R-3) -2.916, +2
CaCrF5 (C2/c) -3.480, +3
CrF3 (Pnma) -2.913, +5
CaCrF5 (P21/c) -3.478, +5
GaF3 (R-3c) -2.912, +8
GaF3 (Cmcm) -2.899, +20
CrF3 (P4/mbm) -2.895, +22
CaGaF5 (P212121) -3.461, +23
CaCrF5 (P212121) -3.458, +25
GaF3 (P4/mbm) -2.885, +34
Cr2F7 (P21) -2.637, +35
CaCr2F10 (C2) -2.842, +39
CaF2 (Pnma) -4.193, +43
CaCrF6 (R-3m) -3.081, +55
CrF4 (C2/c) -2.418, +57
CrF4 (P212121) -2.416, +59
Cr2F7 (Imma) -2.610, +62
CrF4 (P42/mnm) -2.408, +66
CrF4 (I41/a) -2.407, +68
Ga12OF36 (Imm2) -2.788, +72
CrOF3 (Fmmm) -2.256, +79
Cr4OF11 (C2) -2.759, +115
CaCr2F12 (P-1) -2.475, +116
Cr4OF11 (P2) -2.757, +117
CrO2F4 (P-1) -1.644, +124
CrF5 (Pbcm) -2.043, +137
Cr2F7 (C2/c) -2.530, +142
CrF5 (P212121) -2.037, +142
CrF5 (P21) -2.034, +145
CrOF3 (P41) -2.188, +147
CrF5 (Pnma) -2.031, +148
CrOF4 (C2/c) -1.862, +200
CrOF4 (P21/c) -1.858, +204
CrOF4 (I4) -1.842, +221
CrF6 (R-3) -1.706, +263
CrF6 (Pnma) -1.706, +263
CrF6 (Im-3m) -1.679, +289
O2F (P1) 0.054, +289
Cr4O3F9 (P1) -2.449, +338
CrO2F2 (P21/c) -1.832, +362
OF (P1) 0.047, +400
Cr2F5 (C2/c) -2.794, +440
CrGaF5 (Immm) -2.771, +464
Ca4OF6 (P42/nmc) -4.028, +466
CaCrF4 (I4/mcm) -3.454, +492
OF2 (Pnma) 0.077, +546
OF3 (P1) 0.060, +587
Cr2O5F2 (P-421c) -1.622, +660
F2 (C2/c) 0.000, +703
F2 (Cmce) 0.001, +703
F2 (C2/m) 0.002, +705
CaOF (C2/m) -3.223, +780
Cr2O4F (C2/c) -1.953, +881
CrOF (Pmmn) -2.522, +901
GaOF (P41212) -2.518, +906
CrO3 (Ama2) -1.461, +931
CrOF (P21/c) -2.491, +931
CrO3 (C2/c) -1.456, +936
CrO3 (P-1) -1.417, +975
GaOF (Fddd) -2.442, +982
CrF2 (P21/c) -2.639, +1017
Cr8O21 (P-1) -1.621, +1018
CrF2 (Pbcn) -2.631, +1025
Cr3O4F2 (P21) -2.312, +1033
Cr3O8 (Pnnm) -1.572, +1037
Cr3O4F2 (Pnnm) -2.300, +1044
Cr3O4F2 (P42/mnm) -2.296, +1048
CrF2 (P42/mnm) -2.607, +1049
Cr3O8 (C2/m) -1.558, +1051
Cr6OF11 (Amm2) -2.559, +1058
CaCr2O7 (P21) -1.980, +1064
Cr2O5 (Pmmn) -1.669, +1065
Cr2O3F (C2) -2.227, +1079
Cr2O3F (Imma) -2.219, +1087
Cr2O5 (Cmcm) -1.647, +1087
Cr5O12 (Pbcn) -1.727, +1087
Cr2O3F (Cmcm) -2.218, +1088
Cr3O8 (C2/m) -1.517, +1093
CaCrO4 (I41/amd) -2.386, +1093
CaCrO4 (I41/a) -2.367, +1112
Cr2O5 (P-1) -1.615, +1119
Cr3O5F (Pmn21) -2.145, +1122
Cr3O5F (P-1) -2.137, +1129
CaCrO4 (Cmcm) -2.348, +1131
Cr3O5F (Pm) -2.135, +1132
Cr6O11F (C2) -2.056, +1172
Cr6O11F (Amm2) -2.055, +1173
Cr6O11F (Cm) -2.053, +1175
Ca2CrO8 (Cm) -1.737, +1189
CrO2 (P42/mnm) -1.962, +1227
CrO2 (Pnnm) -1.962, +1227
CrO2 (P-421m) -1.962, +1227
Cr7O13 (P-1) -2.028, +1320
CrO2 (Pnma) -1.866, +1323
Cr6O11 (P-1) -2.040, +1337
Ca2Cr2O7 (P-1) -2.443, +1352
Cr5O9 (P-1) -2.057, +1359
Cr6O11 (P63/mmc) -2.005, +1372
Cr4O7 (P-1) -2.086, +1392
Cr3O5 (C2/c) -2.140, +1447
Ca2Cr3O8 (C2/m) -2.454, +1493
Ca3Cr2O8 (R-3m) -2.549, +1532
Cr2O3 (R-3c) -2.282, +1544
CaO2 (C2/c) -2.219, +1550
CaCr4O8 (R-3m) -2.258, +1555
CaO2 (C2/c) -2.215, +1555
CrGaO3 (C2/c) -2.263, +1565
Ga2O3 (C2/m) -2.241, +1588
Cr2O3 (Pbcn) -2.238, +1589
CrGa3O6 (Pc) -2.232, +1596
Ca5Cr3O12 (Pnma) -2.664, +1598
Cr2O3 (Ia-3) -2.227, +1599
CaCrO3 (Pnma) -2.573, +1602
Ga2O3 (Pna21) -2.224, +1605
Ga2O3 (R-3c) -2.224, +1605
Cr2O3 (R-3) -2.212, +1614
CaO2 (Cmcm) -2.152, +1618
CaO2 (I4/mmm) -2.137, +1633
CaGa4O7 (C2/c) -2.439, +1694
CaCr2O4 (Pnma) -2.643, +1705
CaCr2O4 (Pmmn) -2.626, +1722
Ca3Cr2O7 (Cmc21) -2.688, +1733
Ca3Cr2O7 (Cmcm) -2.684, +1737
Ca3Cr2O7 (I4/mmm) -2.671, +1751
CaCr2O4 (Cmcm) -2.588, +1760
CaGa2O4 (Pna21) -2.579, +1771
CaGa2O4 (P21/c) -2.575, +1775
CaGa2O4 (Pnma) -2.571, +1779
CaCr2O4 (Fd-3m) -2.566, +1782
Ca2CrO4 (I41/acd) -2.774, +1823
Ca3Ga4O9 (Cmm2) -2.679, +1834
Ca2CrO4 (Pna21) -2.754, +1843
Ca5Ga6O14 (Cmc21) -2.702, +1857
Ca4Ga6O13 (I-43m) -2.585, +1879
Ca2Ga2O5 (Ima2) -2.735, +1905
Ca2CrO4 (Pnma) -2.688, +1909
Cr3O4 (I41/amd) -2.083, +2016
Ca2Cr2O5 (Ima2) -2.621, +2018
CaO (Fm-3m) -3.267, +2386
CaO (Cmcm) -3.207, +2446
Ca5CrO6 (C2/m) -2.971, +2538
GaO (Imm2) -1.835, +2950
Ca3GaO (Pm-3m) -1.474, +7223
CrGa4 (Im-3m) -0.151, +9416
CrGa3 (P42/mnm) -0.102, +9465
CrGa2 (P4/mmm) -0.077, +9490
Cr4Ga11 (P-1) -0.068, +9499
Cr2Ga (I4/mmm) -0.063, +9501
Cr3Ga4 (C2/m) -0.064, +9502
Cr3Ga (Pm-3n) -0.059, +9504
CrGa (R-3m) -0.042, +9523
CaGa4 (C2/m) -0.370, +9546
CaGa4 (I4/mmm) -0.368, +9548
CrGa3 (I4/mmm) -0.016, +9551
CaGa5 (I4/mmm) -0.300, +9558
Cr (Im-3m) 0.000, +9562
CaGa6 (P4/mmm) -0.251, +9565
Ga (Cmce) 0.000, +9568
Cr6Ga5 (P63/mmc) 0.011, +9576
Ca3Ga11 (Immm) -0.360, +9580
Ga (I4/mmm) 0.017, +9586
Ga (Cmcm) 0.020, +9588
Ga (Cmcm) 0.021, +9590
Cr5Ga (Cmmm) 0.029, +9592
Ca3Ga8 (Immm) -0.443, +9599
CaGa2 (P63/mmc) -0.526, +9621
CrGa (P4/mmm) 0.068, +9633
CaGa2 (Imma) -0.508, +9639
CaGa2 (P6/mmm) -0.493, +9654
Ca5Ga9 (Cmcm) -0.511, +9678
Cr (Pm-3n) 0.131, +9694
Ca3Ga5 (Cmcm) -0.512, +9707
Ca2Ga3 (Fdd2) -0.456, +9807
Ca3Ga4 (Immm) -0.476, +9837
Ca5Ga6 (Cmmm) -0.473, +9885
Cr (Cmcm) 0.366, +9929
Ca13Ga14 (C2/m) -0.447, +9958
CaGa (Cmcm) -0.467, +9970
CaGa (P-1) -0.467, +9970
Ca5Ga6 (P63/mcm) -0.385, +9973
CaGa (I41/a) -0.432, +10005
CaGa (I4/mmm) -0.428, +10008
Ca8Ga7 (P213) -0.438, +10057
Ca5Ga4 (C2/m) -0.395, +10138
Ca6Ga5 (Immm) -0.368, +10147
Ca3Ga2 (C2/c) -0.377, +10233
Ca11Ga7 (Fm-3m) -0.382, +10248
Ca5Ga3 (I4/mcm) -0.374, +10280
Ca2Ga (Pnma) -0.325, +10401
Ca2Ga (P-62m) -0.312, +10414
Ca28Ga11 (Imm2) -0.294, +10521
Ca5Ga2 (Ibam) -0.275, +10534
Ca8Ga3 (P-1) -0.281, +10551
Ca5Ga (P4/mmm) -0.139, +10876
Ca (Fm-3m) 0.000, +11305
Ca (P63/mmc) 0.002, +11307
Ca (Im-3m) 0.017, +11322

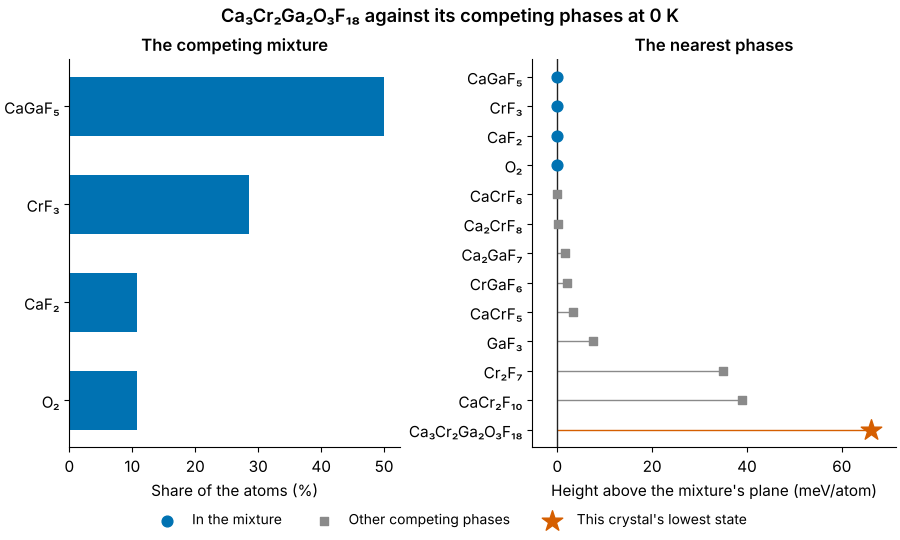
At 0 K the lowest state of Ca3Cr2Ga2O3F18 lies 66.1 meV/atom above the lowest mixture of the competing phases that were tried, which by shares of the atoms is 50% CaGaF5, 29% CrF3, 11% CaF2 and 11% O2. On the right, the lowest form of each nearby phase is set against a plane through the mixture's energies. With fewer phases than elements that plane isn't unique, so the other phases' heights depend on its choice.

## The polymorphs against temperature

A polymorph is one ordered structure, or one framework with all its orderings, and states of nearly the same structure count as one. Its free energy is its static energy, with the free energy of its own orderings if it has any, plus harmonic vibrations, which for a framework are interpolated between those of up to three orderings. The symmetry copies of a framework's lowest ordering don't count as entropy in it, though some may remain where its symmetry wasn't found. Polymorphs don't mix: at each temperature the crystal takes the one of lowest free energy. The harmonic estimate flatters floppy frameworks, above all when hot, and knows nothing of melting. Orderings are worked out for only a few frameworks at most, so any other polymorph has no entropy of mixing, and its free energy is an upper bound.

The polymorphs in order of free energy at 300 K, with the space group (at a tolerance of its own, so it can differ from the other tables') and the volume in Å³/atom of the lowest state, and the energy in meV per atom above the products: static, and then the free energy at 100, 300, 600 and 900 K:
F1, P1, 13.81: +66.1; +68.7, +83.5, +104.3, +123.8 (orderings of one framework)
F2, P1, 13.87: +66.6; +69.2, +84.0, +104.8, +124.3 (orderings of one framework)
S31, P1, 13.88: +70.0; +72.5, +87.5, +109.0, +129.6
F3, P1, 13.30: +69.0; +71.8, +87.6, +110.2, +131.9 (orderings of one framework)
S28, P1, 13.06: +69.9; +72.5, +88.4, +111.2, +132.9
S16, P1, 13.63: +69.2; +72.5, +89.2, +113.4, +136.7
S41, P1, 13.75: +70.8; +73.7, +89.4, +112.1, +133.9
S45, P1, 13.72: +70.9; +73.8, +89.4, +112.0, +133.7
S51, P1, 13.83: +71.2; +73.6, +89.4, +112.0, +133.5
S49, P1, 13.64: +71.2; +74.1, +89.8, +112.6, +134.4
S52, P1, 13.81: +71.8; +74.3, +90.3, +113.1, +134.9
S44, P1, 13.63: +70.8; +74.0, +90.5, +114.3, +137.2
S43, P1, 13.63: +70.8; +74.0, +90.5, +114.5, +137.5
S66, P1, 14.17: +75.9; +77.5, +91.3, +111.0, +129.6
S62, P1, 13.51: +75.3; +77.4, +92.0, +112.6, +132.2 (its lowest state is S58)
S101, P1, 13.94: +79.7; +81.0, +94.1, +112.4, +129.7
S92, P1, 14.07: +78.7; +80.3, +94.3, +113.7, +132.2 (its lowest state is S87)
S95, P1, 13.76: +79.3; +80.8, +94.4, +113.6, +131.8
S135, P1, 14.33: +81.9; +82.9, +95.8, +113.8, +130.9 (its lowest state is S134)
S167, P1, 13.99: +83.0; +83.9, +96.2, +113.4, +129.6
S204, P1, 14.20: +84.5; +85.1, +97.0, +113.6, +129.2
S522, P1, 13.69: +92.1; +94.0, +108.3, +128.7, +148.1 (vibrations borrowed from the most alike state)
S1016, P1, 14.81: +100.3; +103.0, +118.9, +141.8, +163.7 (vibrations borrowed from the most alike state)

Would Ca3Cr2Ga2O3F18 split into other compounds? At each temperature in K, its lowest polymorph, that polymorph's free energy in meV per atom above the products', so that it splits where this is positive, and the reaction:
0 (static): S1, +66.1; Ca3Cr2Ga2O3F18 → 2 CrF3 + CaF2 + 2 CaGaF5 + 3 O (as solid O2)
100: F1, +68.7; 2 Ca3Cr2Ga2O3F18 → 4 CrF3 + 2 CaF2 + 4 CaGaF5 + 3 O2 (gas)
200: F1, +76.2; 2 Ca3Cr2Ga2O3F18 → 2 CrF3 + 4 CaGaF5 + 2 CaCrF5 + 3 O2 (gas)
300: F1, +83.5; 2 Ca3Cr2Ga2O3F18 → 2 CrF3 + 4 CaGaF5 + 2 CaCrF5 + 3 O2 (gas)
450: F1, +94.1; 2 Ca3Cr2Ga2O3F18 → 2 CrF3 + 4 CaGaF5 + 2 CaCrF5 + 3 O2 (gas)
600: F1, +104.3; 2 Ca3Cr2Ga2O3F18 → 2 CrF3 + 4 CaGaF5 + 2 CaCrF5 + 3 O2 (gas)
750: F1, +114.2; 2 Ca3Cr2Ga2O3F18 → 2 CrF3 + 4 CaGaF5 + 2 CaCrF5 + 3 O2 (gas)
900: F1, +123.8; 2 Ca3Cr2Ga2O3F18 → 2 CrF3 + 4 CaGaF5 + 2 CaCrF5 + 3 O2 (gas)

In this potential, at 100 K Ca3Cr2Ga2O3F18 is unstable, and would split into CaF2, CaGaF5, CrF3 and O2 gas; at 200, 300, 450, 600, 750 and 900 K it is unstable, and would split into CaCrF5, CaGaF5, CrF3 and O2 gas. The products are the lowest mixture of the competing phases at each temperature, as ordered harmonic solids or ideal gases at 1 bar. There are no liquids, so a temperature at which a gas appears is rough. They form no solid solutions, which flatters a hot crystal. Nothing here says how fast it would split. Among the products at 0 K, CaGaF5 came from a known structure with an element swapped.

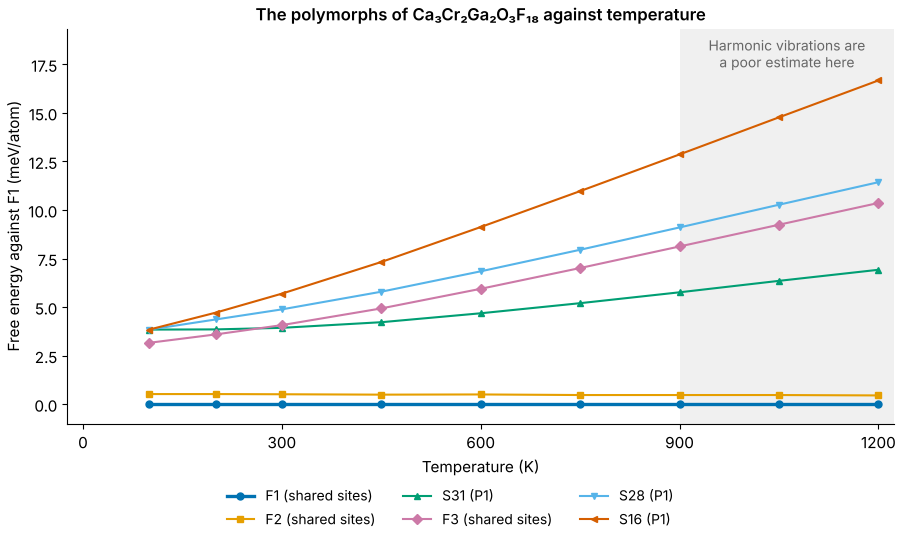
The free energies of the 6 polymorphs that come nearest to the lowest at some temperature up to 900 K, each with harmonic vibrations and any orderings of its own. The lowest is F1 from 100 to 900 K. The next is F2 at 300 K, 0.5 meV/atom higher, and F2 at 900 K, 0.5 meV/atom higher.

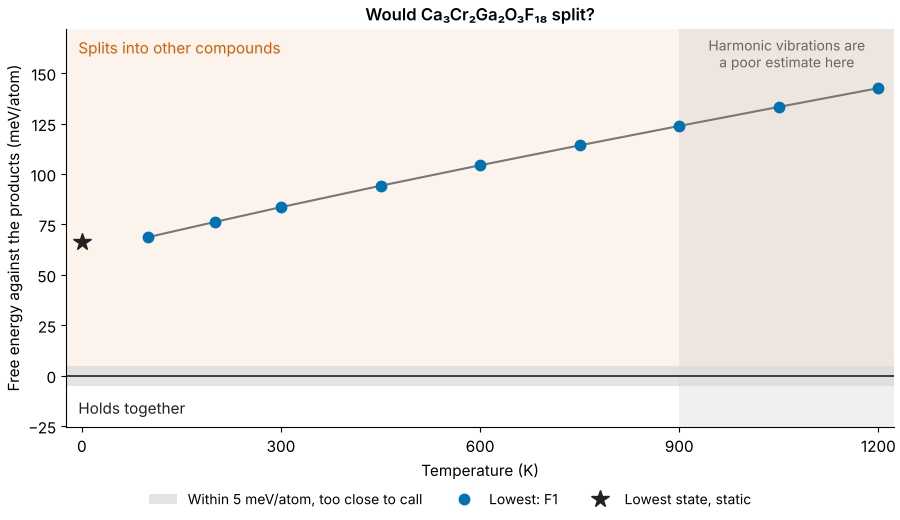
The free energy of the lowest polymorph against the lowest products at each temperature, in the learned potential with harmonic vibrations on both sides. It lies at +83.5 meV/atom at 300 K and +123.8 at 900 K. The products are CaCrF5, CaGaF5, CrF3 and O2 gas at 300 K, and the same at 900 K. They form no solid solutions, and nothing is allowed to melt.
